# The orderings of Er3Bi8Sb on framework F3

Er3Bi8Sb is treated as an alloy, with no charges. This lists ways in which its elements can be arranged on one framework, each relaxed, atoms and cell together. These energies come from a learned interatomic potential, not from DFT, and are for static structures at zero pressure.

Framework F3 was taken from state S14. In its cell of 48 atoms, Sb and Bi share sites, which gives 58905 arrangements. With the shared sites taken as alike it has space group Pm, and 4 symmetry operations map the cell on itself. 1085 distinct ones were relaxed. A lattice cluster expansion proposed most of them, by importance sampling, but every energy is the potential's own.

The mean cell, in Å and degrees: a 8.476, b 11.140, c 17.033, α 83.9, β 104.4, γ 112.4
Its other atoms, in fractional coordinates:
Er 0.462 0.548 0.375
Er 0.453 0.768 0.137
Er 0.438 0.285 0.091
Er 0.211 0.055 0.868
Er 0.735 0.549 0.918
Er 0.989 0.837 0.644
Er 0.961 0.549 0.375
Er 0.952 0.768 0.137
Er 0.937 0.285 0.090
Er 0.712 0.055 0.868
Er 0.234 0.550 0.919
Er 0.492 0.838 0.644
The shared sites:
1 0.131 0.923 0.339
2 0.571 0.588 0.054
3 0.142 0.100 0.186
4 0.639 0.769 0.508
5 0.565 0.320 0.309
6 0.750 0.722 0.278
7 0.774 0.978 0.068
8 0.323 0.456 0.190
9 0.509 0.039 0.480
10 0.781 0.533 0.529
11 0.872 0.016 0.728
12 0.900 0.856 0.944
13 0.844 0.368 0.820
14 0.174 0.205 0.642
15 0.025 0.730 0.821
16 0.674 0.207 0.642
17 0.646 0.583 0.708
18 0.595 0.243 0.949
19 0.631 0.924 0.339
20 0.071 0.588 0.054
21 0.644 0.100 0.185
22 0.139 0.770 0.509
23 0.065 0.320 0.310
24 0.250 0.721 0.278
25 0.273 0.978 0.068
26 0.824 0.456 0.191
27 0.883 0.280 0.488
28 0.281 0.532 0.530
29 0.372 0.015 0.728
30 0.400 0.856 0.944
31 0.344 0.368 0.820
32 0.143 0.580 0.707
33 0.385 0.280 0.488
34 0.010 0.039 0.480
35 0.525 0.729 0.820
36 0.096 0.243 0.949

Each line gives the elements on the shared sites in that order, the space group before relaxing if it isn't P1, the number of arrangements that symmetry makes the same as this one, the relaxed volume in Å³/atom, and the energy in meV per atom above the lowest state of Er3Bi8Sb that the search found. These are the 100 lowest of the 1085, in no order.

Bi Bi Bi Bi Bi Bi Bi Bi Bi Bi Bi Bi Bi Bi Bi Bi Bi Sb Bi Sb Bi Bi Bi Sb Sb Bi Bi Bi Bi Bi Bi Bi Bi Bi Bi Bi, ×4, 30.00, +16.5
Bi Sb Bi Bi Bi Sb Bi Bi Bi Bi Bi Sb Bi Bi Bi Bi Bi Bi Bi Bi Bi Bi Bi Bi Bi Bi Bi Bi Bi Bi Bi Bi Bi Bi Bi Sb, ×4, 30.01, +16.0
Bi Bi Bi Sb Bi Bi Bi Bi Bi Bi Bi Bi Bi Bi Bi Bi Bi Sb Bi Sb Bi Bi Bi Bi Bi Bi Bi Bi Bi Bi Bi Bi Bi Bi Bi Sb, ×4, 29.99, +16.9
Bi Sb Bi Bi Bi Bi Bi Bi Bi Bi Bi Bi Bi Bi Bi Bi Bi Bi Bi Sb Bi Bi Bi Bi Sb Bi Bi Bi Sb Bi Bi Bi Bi Bi Bi Bi, ×4, 30.02, +15.7
Bi Bi Bi Bi Bi Bi Bi Bi Bi Bi Sb Bi Bi Bi Bi Bi Bi Bi Bi Sb Bi Bi Bi Sb Bi Bi Bi Bi Bi Sb Bi Bi Bi Bi Bi Bi, ×4, 30.02, +17.6
Bi Bi Bi Bi Bi Sb Bi Bi Bi Bi Sb Bi Bi Bi Bi Bi Bi Bi Bi Sb Bi Bi Bi Bi Bi Bi Bi Bi Bi Bi Bi Bi Bi Bi Bi Sb, ×4, 30.02, +16.2
Bi Bi Bi Bi Bi Bi Sb Bi Bi Bi Bi Bi Bi Bi Bi Bi Bi Sb Bi Bi Bi Bi Bi Bi Sb Bi Bi Bi Bi Bi Bi Bi Bi Bi Bi Sb, Pm, ×1, 29.96, +17.3
Bi Sb Bi Bi Bi Bi Bi Bi Bi Bi Bi Bi Bi Bi Bi Bi Bi Sb Bi Sb Bi Bi Bi Bi Sb Bi Bi Bi Bi Bi Bi Bi Bi Bi Bi Bi, ×4, 30.01, +14.3
Bi Bi Bi Bi Bi Bi Bi Bi Bi Bi Sb Bi Bi Bi Sb Bi Bi Bi Bi Sb Bi Bi Bi Bi Bi Bi Bi Bi Bi Bi Bi Bi Bi Bi Bi Sb, ×4, 30.02, +16.7
Bi Sb Bi Bi Bi Bi Bi Bi Bi Bi Bi Sb Bi Bi Bi Bi Bi Bi Bi Bi Bi Bi Bi Bi Bi Bi Bi Bi Sb Sb Bi Bi Bi Bi Bi Bi, ×4, 30.02, +16.7
Bi Sb Bi Bi Bi Bi Bi Bi Bi Bi Bi Bi Bi Bi Bi Bi Bi Bi Bi Sb Bi Bi Bi Sb Sb Bi Bi Bi Bi Bi Bi Bi Bi Bi Bi Bi, Cm, ×2, 30.01, +16.3
Bi Sb Bi Bi Bi Bi Bi Bi Bi Bi Sb Sb Bi Bi Bi Bi Bi Bi Bi Sb Bi Bi Bi Bi Bi Bi Bi Bi Bi Bi Bi Bi Bi Bi Bi Bi, Cm, ×2, 30.04, +14.4
Bi Bi Bi Bi Bi Bi Bi Bi Bi Bi Sb Sb Bi Bi Bi Bi Bi Bi Bi Sb Bi Bi Bi Bi Bi Bi Bi Bi Sb Bi Bi Bi Bi Bi Bi Bi, ×4, 30.03, +16.9
Bi Bi Bi Bi Bi Sb Bi Bi Bi Bi Bi Bi Bi Bi Bi Bi Bi Sb Bi Bi Bi Bi Bi Bi Sb Bi Bi Bi Bi Bi Bi Bi Bi Bi Bi Sb, Cm, ×2, 29.98, +17.6
Bi Sb Bi Bi Bi Bi Sb Bi Bi Bi Bi Bi Bi Bi Bi Bi Bi Sb Bi Bi Bi Bi Bi Bi Bi Bi Bi Bi Bi Bi Bi Bi Bi Bi Sb Bi, ×4, 29.99, +17.5
Bi Bi Bi Bi Bi Bi Bi Bi Bi Bi Bi Bi Bi Bi Bi Bi Bi Sb Bi Sb Bi Bi Bi Bi Bi Bi Bi Bi Sb Sb Bi Bi Bi Bi Bi Bi, ×4, 30.01, +15.4
Bi Sb Bi Bi Bi Bi Bi Bi Bi Bi Bi Sb Bi Bi Bi Bi Bi Sb Bi Sb Bi Bi Bi Bi Bi Bi Bi Bi Bi Bi Bi Bi Bi Bi Bi Bi, Cm, ×2, 30.02, +13.7
Bi Sb Bi Bi Bi Bi Bi Bi Bi Bi Bi Bi Bi Bi Bi Bi Bi Sb Bi Sb Bi Bi Bi Bi Bi Bi Bi Bi Bi Sb Bi Bi Bi Bi Bi Bi, Cm, ×2, 30.02, +13.2
Bi Bi Bi Bi Bi Bi Bi Bi Bi Bi Bi Sb Bi Bi Bi Bi Bi Sb Bi Sb Bi Bi Bi Bi Bi Bi Bi Bi Sb Bi Bi Bi Bi Bi Bi Bi, ×4, 30.01, +16.2
Bi Sb Bi Bi Bi Bi Bi Bi Bi Bi Bi Bi Bi Bi Bi Bi Bi Sb Bi Sb Bi Sb Bi Bi Bi Bi Bi Bi Bi Bi Bi Bi Bi Bi Bi Bi, Cm, ×2, 30.01, +16.0
Bi Sb Bi Bi Bi Bi Bi Bi Bi Bi Bi Bi Bi Bi Bi Bi Bi Bi Bi Sb Bi Bi Bi Bi Bi Bi Bi Bi Bi Bi Bi Bi Bi Bi Sb Sb, ×4, 30.02, +15.0
Bi Sb Bi Bi Bi Bi Bi Bi Bi Bi Bi Bi Bi Bi Bi Bi Bi Sb Bi Bi Bi Bi Bi Bi Sb Bi Bi Bi Bi Sb Bi Bi Bi Bi Bi Bi, ×4, 29.99, +16.5
Bi Sb Bi Bi Bi Sb Bi Sb Bi Bi Bi Bi Bi Bi Bi Bi Bi Bi Bi Sb Bi Bi Bi Bi Bi Bi Bi Bi Bi Bi Bi Bi Bi Bi Bi Bi, ×4, 30.04, +17.4
Bi Sb Bi Bi Bi Bi Bi Bi Bi Bi Bi Sb Bi Bi Bi Bi Bi Bi Bi Sb Bi Bi Bi Bi Bi Bi Bi Bi Sb Bi Bi Bi Bi Bi Bi Bi, Cm, ×2, 30.04, +14.7
Bi Sb Bi Bi Bi Bi Bi Bi Bi Bi Bi Bi Bi Bi Bi Bi Bi Bi Bi Sb Bi Bi Bi Bi Bi Sb Bi Bi Bi Sb Bi Bi Bi Bi Bi Bi, Cm, ×2, 30.04, +16.7
Bi Sb Bi Bi Bi Sb Bi Bi Bi Bi Bi Bi Bi Bi Bi Bi Bi Bi Bi Bi Bi Bi Bi Bi Sb Bi Bi Bi Bi Bi Bi Bi Bi Bi Bi Sb, ×4, 29.99, +17.4
Bi Sb Bi Bi Bi Bi Bi Bi Bi Bi Bi Sb Bi Bi Bi Bi Bi Bi Bi Sb Bi Bi Bi Bi Bi Sb Bi Bi Bi Bi Bi Bi Bi Bi Bi Bi, Cm, ×2, 30.03, +16.8
Bi Sb Bi Bi Bi Bi Bi Bi Bi Bi Bi Sb Bi Bi Bi Bi Bi Bi Bi Sb Bi Sb Bi Bi Bi Bi Bi Bi Bi Bi Bi Bi Bi Bi Bi Bi, Cm, ×2, 30.02, +17.0
Bi Sb Bi Bi Bi Bi Sb Bi Bi Bi Bi Bi Bi Bi Bi Bi Bi Sb Bi Bi Bi Bi Bi Bi Bi Bi Bi Bi Bi Bi Bi Bi Bi Bi Bi Sb, Cm, ×2, 29.99, +14.7
Bi Sb Bi Bi Bi Bi Bi Bi Bi Bi Bi Bi Bi Bi Bi Bi Bi Sb Bi Sb Bi Bi Bi Bi Bi Bi Bi Bi Sb Bi Bi Bi Bi Bi Bi Bi, Cm, ×2, 30.04, +13.3
Bi Sb Bi Bi Bi Sb Bi Bi Bi Bi Bi Bi Bi Bi Sb Bi Bi Bi Bi Sb Bi Bi Bi Bi Bi Bi Bi Bi Bi Bi Bi Bi Bi Bi Bi Bi, Cm, ×2, 30.03, +16.8
Bi Sb Bi Bi Bi Sb Bi Bi Bi Bi Sb Bi Bi Bi Bi Bi Bi Bi Bi Bi Bi Bi Bi Bi Bi Bi Bi Bi Bi Bi Bi Bi Bi Bi Bi Sb, ×4, 30.02, +15.9
Bi Sb Bi Bi Bi Sb Bi Bi Bi Bi Bi Bi Bi Bi Bi Bi Bi Bi Bi Sb Bi Bi Bi Bi Bi Bi Bi Bi Bi Bi Bi Bi Bi Bi Sb Bi, Cm, ×2, 30.03, +16.9
Bi Bi Bi Bi Bi Bi Bi Bi Bi Bi Sb Sb Bi Bi Bi Bi Bi Bi Bi Sb Bi Bi Bi Bi Sb Bi Bi Bi Bi Bi Bi Bi Bi Bi Bi Bi, ×4, 30.01, +17.5
Bi Sb Bi Bi Bi Bi Bi Sb Bi Bi Bi Bi Bi Bi Bi Bi Bi Bi Bi Sb Bi Bi Bi Bi Bi Bi Bi Bi Bi Bi Bi Bi Bi Bi Bi Sb, Cm, ×2, 30.03, +15.6
Bi Sb Bi Bi Bi Bi Bi Bi Bi Bi Bi Bi Bi Bi Bi Bi Bi Bi Bi Sb Bi Bi Bi Sb Bi Bi Bi Bi Sb Bi Bi Bi Bi Bi Bi Bi, ×4, 30.04, +15.2
Bi Sb Bi Bi Bi Bi Sb Bi Bi Bi Bi Bi Bi Bi Bi Bi Bi Bi Bi Bi Bi Bi Bi Sb Bi Bi Bi Bi Bi Bi Bi Bi Bi Bi Bi Sb, ×4, 30.00, +17.2
Bi Sb Bi Bi Bi Bi Bi Bi Bi Bi Bi Bi Bi Bi Bi Bi Bi Sb Bi Sb Bi Bi Bi Sb Bi Bi Bi Bi Bi Bi Bi Bi Bi Bi Bi Bi, ×4, 30.02, +14.1
Bi Sb Bi Bi Bi Bi Bi Bi Bi Bi Bi Bi Bi Bi Bi Bi Bi Sb Bi Bi Bi Bi Bi Bi Sb Bi Bi Bi Sb Bi Bi Bi Bi Bi Bi Bi, ×4, 30.00, +16.7
Bi Sb Bi Bi Bi Bi Bi Bi Bi Bi Bi Sb Bi Bi Bi Bi Bi Bi Bi Sb Bi Bi Bi Bi Bi Bi Bi Bi Bi Sb Bi Bi Bi Bi Bi Bi, Pm, ×1, 30.03, +14.2
Bi Sb Bi Bi Bi Bi Bi Bi Bi Bi Bi Bi Bi Bi Bi Bi Bi Sb Bi Bi Bi Bi Bi Bi Bi Bi Bi Bi Bi Bi Bi Bi Bi Bi Sb Sb, Cm, ×2, 30.00, +15.7
Bi Sb Bi Bi Bi Bi Bi Bi Bi Bi Bi Bi Bi Bi Bi Bi Bi Bi Bi Sb Bi Bi Bi Bi Sb Bi Bi Bi Bi Sb Bi Bi Bi Bi Bi Bi, ×4, 30.02, +15.6
Bi Sb Bi Bi Bi Bi Bi Sb Bi Bi Bi Sb Bi Bi Bi Bi Bi Bi Bi Bi Bi Bi Bi Bi Bi Bi Bi Bi Bi Bi Bi Bi Bi Bi Bi Sb, ×4, 30.01, +17.6
Bi Bi Bi Bi Bi Bi Bi Bi Bi Bi Sb Bi Bi Bi Bi Bi Bi Sb Bi Sb Bi Bi Bi Bi Bi Bi Bi Bi Sb Bi Bi Bi Bi Bi Bi Bi, ×4, 30.02, +15.9
Bi Sb Bi Bi Bi Bi Bi Bi Bi Bi Bi Bi Bi Bi Bi Bi Bi Bi Bi Bi Bi Bi Bi Sb Bi Bi Bi Bi Sb Sb Bi Bi Bi Bi Bi Bi, ×4, 30.02, +17.6
Bi Sb Bi Bi Bi Bi Bi Bi Bi Bi Bi Bi Bi Bi Sb Bi Bi Sb Bi Bi Bi Bi Bi Bi Bi Bi Bi Bi Bi Bi Bi Bi Bi Bi Bi Sb, Cm, ×2, 30.00, +16.2
Bi Sb Bi Bi Bi Bi Bi Bi Bi Bi Sb Bi Bi Bi Bi Bi Bi Bi Bi Sb Bi Bi Bi Bi Bi Bi Bi Bi Sb Bi Bi Bi Bi Bi Bi Bi, Pm, ×1, 30.05, +14.5
Bi Sb Bi Bi Bi Bi Sb Bi Bi Bi Bi Bi Bi Bi Sb Bi Bi Bi Bi Sb Bi Bi Bi Bi Bi Bi Bi Bi Bi Bi Bi Bi Bi Bi Bi Bi, Cm, ×2, 30.01, +17.1
Bi Bi Bi Bi Bi Sb Bi Bi Bi Bi Bi Bi Bi Bi Bi Bi Bi Sb Bi Bi Bi Bi Bi Bi Bi Bi Bi Bi Sb Bi Bi Bi Bi Bi Bi Sb, ×4, 30.00, +17.1
Bi Sb Bi Bi Bi Sb Bi Bi Bi Bi Bi Bi Bi Bi Bi Bi Bi Sb Bi Bi Bi Bi Bi Bi Bi Bi Bi Bi Bi Bi Bi Bi Bi Bi Bi Sb, Cm, ×2, 30.01, +14.6
Bi Sb Bi Bi Bi Bi Bi Bi Bi Bi Sb Bi Bi Bi Bi Bi Bi Bi Bi Sb Bi Bi Bi Bi Bi Sb Bi Bi Bi Bi Bi Bi Bi Bi Bi Bi, Cm, ×2, 30.05, +16.7
Bi Sb Bi Bi Bi Sb Bi Bi Bi Bi Bi Bi Bi Bi Bi Bi Bi Bi Bi Bi Bi Bi Bi Sb Bi Bi Bi Bi Bi Bi Bi Bi Bi Bi Bi Sb, ×4, 30.01, +16.8
Bi Sb Bi Bi Bi Bi Bi Bi Bi Bi Bi Bi Bi Bi Bi Bi Bi Bi Bi Sb Bi Bi Bi Bi Bi Bi Bi Bi Sb Bi Bi Bi Bi Bi Sb Bi, ×4, 30.04, +15.9
Bi Sb Bi Bi Bi Sb Bi Bi Bi Bi Bi Bi Bi Bi Bi Bi Bi Bi Bi Sb Bi Bi Bi Sb Bi Bi Bi Bi Bi Bi Bi Bi Bi Bi Bi Bi, Pm, ×1, 30.03, +16.2
Bi Bi Bi Bi Bi Bi Bi Bi Bi Bi Bi Bi Bi Bi Sb Bi Bi Sb Bi Sb Bi Bi Bi Sb Bi Bi Bi Bi Bi Bi Bi Bi Bi Bi Bi Bi, ×4, 30.01, +17.3
Bi Bi Bi Bi Bi Bi Bi Bi Bi Bi Bi Bi Bi Bi Bi Bi Bi Bi Bi Sb Bi Bi Bi Bi Bi Bi Bi Bi Sb Sb Bi Bi Bi Bi Bi Sb, ×4, 30.01, +16.3
Bi Bi Bi Bi Bi Bi Bi Bi Bi Bi Bi Sb Bi Bi Bi Bi Bi Bi Bi Sb Bi Bi Bi Bi Bi Bi Bi Bi Sb Bi Bi Bi Bi Bi Bi Sb, ×4, 30.01, +16.1
Bi Sb Bi Bi Bi Bi Bi Bi Bi Bi Bi Bi Bi Bi Bi Bi Bi Bi Bi Sb Bi Sb Bi Bi Bi Bi Bi Bi Bi Bi Bi Bi Bi Bi Bi Sb, Cm, ×2, 30.01, +15.9
Bi Bi Bi Bi Bi Bi Bi Bi Bi Bi Bi Sb Bi Bi Bi Bi Bi Sb Bi Sb Bi Bi Bi Bi Bi Bi Bi Bi Bi Bi Bi Bi Bi Bi Bi Sb, ×4, 30.00, +14.6
Bi Sb Bi Bi Bi Bi Sb Bi Bi Bi Bi Sb Bi Bi Bi Bi Bi Sb Bi Bi Bi Bi Bi Bi Bi Bi Bi Bi Bi Bi Bi Bi Bi Bi Bi Bi, ×4, 29.99, +16.6
Bi Bi Bi Bi Bi Bi Bi Bi Bi Bi Sb Bi Bi Bi Bi Bi Bi Bi Bi Sb Bi Bi Bi Bi Sb Bi Bi Bi Bi Bi Bi Bi Bi Bi Bi Sb, ×4, 30.00, +16.2
Bi Bi Bi Bi Bi Bi Bi Bi Bi Bi Sb Bi Bi Bi Bi Bi Bi Sb Bi Bi Bi Bi Bi Bi Bi Bi Bi Bi Sb Bi Bi Bi Bi Bi Bi Sb, Pm, ×1, 30.01, +17.1
Bi Sb Bi Bi Bi Sb Bi Bi Bi Bi Bi Sb Bi Bi Bi Bi Bi Sb Bi Bi Bi Bi Bi Bi Bi Bi Bi Bi Bi Bi Bi Bi Bi Bi Bi Bi, ×4, 30.01, +16.5
Bi Sb Bi Bi Bi Bi Bi Bi Bi Bi Bi Bi Bi Bi Bi Bi Bi Sb Bi Bi Bi Bi Bi Sb Bi Bi Bi Bi Bi Bi Bi Bi Bi Bi Bi Sb, Cm, ×2, 30.01, +14.9
Bi Sb Bi Sb Bi Bi Bi Bi Bi Bi Bi Bi Bi Bi Bi Bi Bi Bi Bi Sb Bi Bi Bi Bi Bi Bi Bi Bi Sb Bi Bi Bi Bi Bi Bi Bi, Cm, ×2, 30.02, +17.4
Bi Sb Bi Bi Bi Bi Sb Bi Bi Bi Bi Bi Bi Bi Bi Bi Bi Sb Bi Bi Bi Bi Bi Bi Sb Bi Bi Bi Bi Bi Bi Bi Bi Bi Bi Bi, ×4, 29.98, +17.0
Bi Bi Bi Bi Bi Bi Bi Bi Bi Bi Sb Bi Bi Bi Sb Bi Bi Bi Bi Sb Bi Bi Bi Bi Bi Bi Bi Bi Sb Bi Bi Bi Bi Bi Bi Bi, Cm, ×2, 30.04, +17.6
Bi Sb Bi Bi Bi Bi Bi Bi Bi Bi Bi Sb Bi Bi Bi Bi Bi Bi Bi Bi Bi Bi Bi Bi Bi Bi Bi Bi Bi Sb Bi Bi Bi Bi Bi Sb, ×4, 30.00, +15.7
Bi Bi Bi Bi Bi Bi Bi Bi Bi Bi Bi Bi Bi Bi Bi Bi Bi Bi Bi Sb Bi Bi Bi Bi Sb Bi Bi Bi Sb Bi Bi Bi Bi Bi Bi Sb, ×4, 30.00, +16.5
Bi Sb Bi Bi Bi Bi Bi Bi Bi Bi Bi Bi Bi Bi Bi Bi Bi Sb Bi Bi Bi Bi Bi Bi Bi Bi Bi Bi Bi Sb Bi Bi Bi Bi Sb Bi, ×4, 30.00, +16.9
Bi Sb Bi Bi Bi Bi Bi Bi Bi Bi Bi Sb Bi Bi Bi Bi Bi Sb Bi Bi Bi Bi Bi Bi Bi Bi Bi Bi Bi Bi Bi Bi Bi Bi Sb Bi, ×4, 30.00, +17.4
Bi Sb Bi Bi Bi Bi Bi Bi Bi Bi Bi Bi Bi Bi Bi Bi Bi Sb Bi Bi Bi Bi Bi Bi Bi Sb Bi Bi Bi Bi Bi Bi Bi Bi Bi Sb, ×4, 30.01, +16.9
Bi Bi Bi Bi Bi Bi Bi Bi Bi Bi Sb Bi Bi Bi Bi Bi Bi Sb Bi Sb Bi Bi Bi Bi Bi Bi Bi Bi Bi Bi Bi Bi Bi Bi Sb Bi, ×4, 30.02, +17.6
Bi Sb Bi Bi Bi Bi Bi Bi Bi Bi Bi Bi Bi Bi Bi Bi Bi Bi Bi Bi Bi Bi Bi Sb Bi Bi Bi Bi Sb Bi Bi Bi Bi Bi Bi Sb, ×4, 30.02, +16.6
Bi Sb Bi Bi Bi Bi Sb Bi Bi Bi Bi Bi Bi Bi Bi Bi Bi Bi Bi Sb Bi Bi Bi Sb Bi Bi Bi Bi Bi Bi Bi Bi Bi Bi Bi Bi, Cm, ×2, 30.01, +16.7
Bi Sb Bi Sb Bi Bi Bi Bi Bi Bi Bi Sb Bi Bi Bi Bi Bi Bi Bi Sb Bi Bi Bi Bi Bi Bi Bi Bi Bi Bi Bi Bi Bi Bi Bi Bi, Cm, ×2, 30.01, +17.1
Bi Bi Bi Bi Bi Bi Bi Bi Bi Bi Bi Sb Bi Bi Bi Bi Bi Sb Bi Bi Bi Bi Bi Sb Bi Bi Bi Bi Bi Bi Bi Bi Bi Bi Bi Sb, ×4, 29.98, +17.3
Bi Sb Bi Bi Bi Bi Sb Bi Bi Bi Sb Bi Bi Bi Bi Bi Bi Bi Bi Bi Bi Bi Bi Bi Bi Bi Bi Bi Sb Bi Bi Bi Bi Bi Bi Bi, Cm, ×2, 30.02, +17.5
Bi Sb Bi Bi Bi Bi Bi Bi Bi Bi Bi Bi Bi Bi Sb Bi Bi Sb Bi Bi Bi Bi Bi Bi Bi Bi Bi Bi Sb Bi Bi Bi Bi Bi Bi Bi, ×4, 30.02, +17.2
Bi Sb Bi Bi Bi Bi Bi Bi Bi Bi Bi Bi Bi Bi Bi Bi Bi Bi Bi Bi Bi Bi Bi Sb Bi Bi Bi Bi Bi Sb Bi Bi Bi Bi Bi Sb, ×4, 30.00, +16.9
Bi Sb Bi Bi Bi Sb Bi Bi Bi Bi Bi Sb Bi Bi Bi Bi Bi Bi Bi Bi Bi Bi Bi Bi Bi Bi Bi Bi Bi Sb Bi Bi Bi Bi Bi Bi, Cm, ×2, 30.01, +17.3
Bi Bi Bi Bi Bi Bi Bi Bi Bi Bi Sb Bi Bi Bi Bi Bi Bi Sb Bi Sb Bi Bi Bi Bi Bi Bi Bi Bi Bi Bi Bi Bi Bi Bi Bi Sb, ×4, 30.02, +14.6
Bi Bi Bi Bi Bi Bi Bi Bi Bi Bi Bi Sb Bi Bi Bi Bi Bi Bi Bi Sb Bi Bi Bi Bi Sb Bi Bi Bi Bi Bi Bi Bi Bi Bi Bi Sb, ×4, 29.99, +16.1
Bi Sb Bi Bi Bi Bi Bi Sb Bi Bi Sb Bi Bi Bi Bi Bi Bi Bi Bi Sb Bi Bi Bi Bi Bi Bi Bi Bi Bi Bi Bi Bi Bi Bi Bi Bi, Cm, ×2, 30.05, +16.7
Bi Bi Bi Bi Bi Bi Sb Bi Bi Bi Bi Sb Bi Bi Bi Bi Bi Sb Bi Sb Bi Bi Bi Bi Bi Bi Bi Bi Bi Bi Bi Bi Bi Bi Bi Bi, ×4, 29.99, +17.1
Bi Bi Bi Bi Bi Bi Bi Bi Bi Bi Bi Bi Bi Bi Bi Bi Bi Sb Bi Bi Bi Bi Bi Bi Sb Bi Bi Bi Sb Bi Bi Bi Bi Bi Bi Sb, ×4, 29.99, +17.4
Bi Sb Bi Bi Bi Bi Bi Bi Bi Bi Bi Sb Bi Bi Bi Bi Bi Bi Bi Sb Bi Bi Bi Bi Bi Bi Bi Bi Bi Bi Bi Bi Bi Bi Sb Bi, ×4, 30.03, +16.1
Bi Sb Bi Bi Bi Bi Bi Bi Bi Bi Bi Bi Bi Bi Bi Bi Bi Sb Bi Bi Bi Bi Bi Bi Sb Bi Bi Bi Bi Bi Bi Bi Bi Bi Bi Sb, Cm, ×2, 29.99, +15.2
Bi Sb Bi Bi Bi Bi Bi Bi Bi Bi Bi Bi Bi Bi Bi Bi Bi Bi Bi Sb Bi Bi Bi Bi Bi Bi Bi Bi Sb Bi Bi Bi Bi Bi Bi Sb, Cm, ×2, 30.03, +13.7
Bi Sb Bi Bi Bi Bi Bi Bi Bi Bi Bi Bi Bi Bi Bi Bi Bi Bi Bi Bi Bi Bi Bi Sb Sb Bi Bi Bi Bi Bi Bi Bi Bi Bi Bi Sb, ×4, 29.99, +17.3
Bi Sb Bi Bi Bi Bi Bi Sb Bi Bi Bi Bi Bi Bi Bi Bi Bi Sb Bi Sb Bi Bi Bi Bi Bi Bi Bi Bi Bi Bi Bi Bi Bi Bi Bi Bi, Cm, ×2, 30.03, +16.1
Bi Bi Bi Bi Bi Sb Bi Bi Bi Bi Bi Bi Bi Bi Bi Bi Bi Sb Bi Sb Bi Bi Bi Bi Bi Bi Bi Bi Bi Sb Bi Bi Bi Bi Bi Bi, ×4, 30.01, +16.4
Bi Sb Bi Bi Bi Bi Bi Bi Bi Bi Sb Bi Bi Bi Bi Bi Bi Sb Bi Bi Bi Bi Bi Bi Bi Bi Bi Bi Bi Bi Bi Bi Bi Bi Sb Bi, ×4, 30.02, +17.1
Bi Sb Bi Bi Bi Sb Bi Bi Bi Bi Bi Sb Bi Bi Bi Bi Bi Bi Bi Sb Bi Bi Bi Bi Bi Bi Bi Bi Bi Bi Bi Bi Bi Bi Bi Bi, ×4, 30.03, +15.4
Bi Bi Bi Bi Bi Bi Bi Bi Bi Bi Sb Sb Bi Bi Bi Bi Bi Sb Bi Bi Bi Bi Bi Bi Bi Bi Bi Bi Bi Bi Bi Bi Bi Bi Bi Sb, Cm, ×2, 29.99, +17.1
Bi Bi Bi Bi Bi Bi Bi Bi Bi Bi Bi Bi Bi Bi Bi Bi Bi Bi Bi Sb Bi Bi Bi Sb Bi Bi Bi Bi Sb Bi Bi Bi Bi Bi Bi Sb, ×4, 30.02, +16.3
Bi Sb Bi Bi Bi Bi Bi Bi Bi Bi Bi Bi Bi Bi Bi Bi Bi Bi Bi Bi Bi Bi Bi Bi Sb Bi Bi Bi Sb Bi Bi Bi Bi Bi Bi Sb, ×4, 30.00, +17.0
Bi Bi Bi Bi Bi Bi Bi Bi Bi Bi Bi Bi Bi Bi Bi Bi Bi Sb Bi Sb Bi Bi Bi Bi Bi Bi Bi Bi Bi Sb Bi Bi Bi Bi Sb Bi, ×4, 30.01, +17.4
Bi Sb Bi Bi Bi Sb Bi Bi Bi Bi Sb Bi Bi Bi Bi Bi Bi Bi Bi Bi Bi Bi Bi Bi Bi Bi Bi Bi Sb Bi Bi Bi Bi Bi Bi Bi, Cm, ×2, 30.03, +17.1
Bi Sb Bi Bi Bi Bi Bi Bi Bi Bi Bi Bi Bi Bi Bi Bi Bi Sb Bi Sb Bi Bi Bi Bi Bi Bi Bi Bi Bi Bi Bi Bi Bi Bi Bi Sb, Pm, ×1, 30.02, +12.1

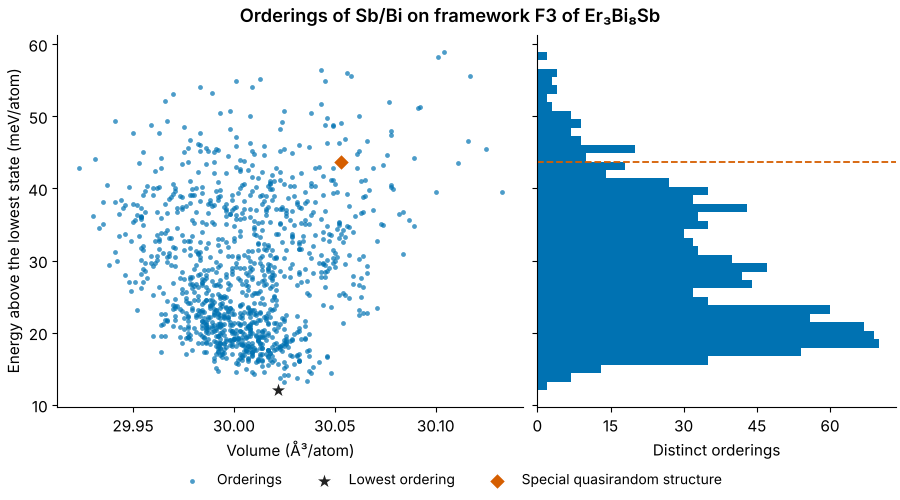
A sample of 1,085 orderings of Sb/Bi in the 48-atom cell of framework F3, weighted towards low energies, lies from +12.1 to +59.0 meV/atom once relaxed. The special quasirandom structure lies at +43.6.
